# Charges and bonding: BaCaPb4Br2O5, polymorph F1

The nominal charges in BaCaPb4Br2O5 are Ba +2, Ca +2, Pb +2, Br -1 and O -2.

Values are for ordering F1-1 (Pnma) alone. It stands for 100% of this polymorph's weight at 300 K, which includes any orderings that have no DFT of their own.

Bader's analysis divides space at the surfaces across which the electron density has no gradient, so that each nucleus has a basin. The basins were found in the density of all electrons, rebuilt from the projector-augmented waves, with the weights of Yu and Trinkle in critic2. The smooth valence density was then added up in them, since a grid can't resolve the cusps at the nuclei.

The cell has 52 atoms, and these vectors in Å, which fix the axes x, y and z and all fractional coordinates: a₁ = (0.0000, 0.0000, 5.9646); a₂ = (13.2583, 0.0000, 0.0000); a₃ = (0.0000, 15.1512, 0.0000). The density is that of r²SCAN+rVV10 in VASP at 600 eV, on a 3×2×1 mesh of k-points, and is tabulated on a grid of 90×192×240 points.

```
       N       E                     dE             d eps       ncg     rms          rms(c)
DAV:   1    -0.136081060116E+04   -0.13608E+04   -0.10652E+01  3328   0.173E+01    0.270E+00
DAV:   2    -0.136082055999E+04   -0.99588E-02   -0.12322E+00  4152   0.490E+00    0.162E+00
DAV:   3    -0.136080393348E+04    0.16627E-01   -0.15114E-01  4248   0.171E+00    0.120E+00
DAV:   4    -0.136080329368E+04    0.63980E-03   -0.26085E-02  4216   0.105E+00    0.587E-01
DAV:   5    -0.136080353044E+04   -0.23676E-03   -0.19235E-02  3904   0.412E-01    0.188E-01
DAV:   6    -0.136080310122E+04    0.42922E-03   -0.43421E-03  4352   0.332E-01    0.723E-02
DAV:   7    -0.136080321988E+04   -0.11866E-03   -0.17637E-03  3672   0.115E-01    0.522E-02
DAV:   8    -0.136080317052E+04    0.49366E-04   -0.99505E-05  2704   0.688E-02    0.210E-02
DAV:   9    -0.136080317356E+04   -0.30461E-05   -0.14464E-04  2968   0.388E-02
   1 F= -.13608032E+04 E0= -.13608032E+04  d E =-.238231-101
```

This is critic2's table, with the atoms in order of atomic number. Volumes are in bohr³, each of 0.14818 Å³. The last column has the valence electrons in each basin, and the columns cp, ncp and mult, which label the sites, aren't used. Nor are Pop and Lap, the sums of the whole density and its Laplacian, which the cusps spoil.

```
* Integrated atomic properties
# Integrable properties 1 to 4
# Id   cp   ncp   Name  Z   mult     Volume            Pop             Lap          electrons
  1    1    1      O    8   --   1.07707975E+02  9.30351330E+00  1.29108926E-01  7.28089291E+00
  2    2    2      O    8   --   1.10304424E+02  9.32217302E+00 -3.92551055E-01  7.29210841E+00
  3    3    3      O    8   --   1.03350878E+02  9.24732677E+00 -2.24540172E-01  7.27181880E+00
  4    4    3      O    8   --   1.03350878E+02  9.24732677E+00 -2.24540172E-01  7.27181880E+00
  5    5    1      O    8   --   1.07707975E+02  9.30351330E+00  1.29108926E-01  7.28089291E+00
  6    6    2      O    8   --   1.10304424E+02  9.32217302E+00 -3.92551055E-01  7.29210841E+00
  7    7    3      O    8   --   1.03350878E+02  9.24732677E+00 -2.24540172E-01  7.27181880E+00
  8    8    1      O    8   --   1.07707975E+02  9.30351330E+00  1.29108926E-01  7.28089291E+00
  9    9    1      O    8   --   1.07707975E+02  9.30351330E+00  1.29108926E-01  7.28089291E+00
  10   10   3      O    8   --   1.03350878E+02  9.24732677E+00 -2.24540171E-01  7.27181880E+00
  11   11   3      O    8   --   1.03350878E+02  9.24732677E+00 -2.24540171E-01  7.27181880E+00
  12   12   2      O    8   --   1.10304424E+02  9.32217302E+00 -3.92551055E-01  7.29210841E+00
  13   13   1      O    8   --   1.07707975E+02  9.30351330E+00  1.29108926E-01  7.28089291E+00
  14   14   1      O    8   --   1.07707975E+02  9.30351330E+00  1.29108926E-01  7.28089291E+00
  15   15   3      O    8   --   1.03350878E+02  9.24732677E+00 -2.24540172E-01  7.27181880E+00
  16   16   2      O    8   --   1.10304424E+02  9.32217302E+00 -3.92551055E-01  7.29210841E+00
  17   17   1      O    8   --   1.07707975E+02  9.30351330E+00  1.29108926E-01  7.28089291E+00
  18   18   3      O    8   --   1.03350878E+02  9.24732677E+00 -2.24540172E-01  7.27181880E+00
  19   19   3      O    8   --   1.03350878E+02  9.24732677E+00 -2.24540172E-01  7.27181880E+00
  20   20   1      O    8   --   1.07707975E+02  9.30351330E+00  1.29108926E-01  7.28089291E+00
  21   21   4      Ca   20  --   8.48664511E+01  2.08608651E+01 -7.45127900E-02  8.42271857E+00
  22   22   4      Ca   20  --   8.48664511E+01  2.08608651E+01 -7.45127899E-02  8.42271857E+00
  23   23   4      Ca   20  --   8.48664511E+01  2.08608651E+01 -7.45127899E-02  8.42271857E+00
  24   24   4      Ca   20  --   8.48664511E+01  2.08608651E+01 -7.45127900E-02  8.42271857E+00
  25   25   5      Br   35  --   2.44694138E+02  4.21945968E+01 -7.07923486E-03  7.72833478E+00
  26   26   5      Br   35  --   2.44694138E+02  4.21945968E+01 -7.07923523E-03  7.72833478E+00
  27   27   5      Br   35  --   2.44694138E+02  4.21945968E+01 -7.07923575E-03  7.72833478E+00
  28   28   5      Br   35  --   2.44694138E+02  4.21945968E+01 -7.07923565E-03  7.72833478E+00
  29   29   5      Br   35  --   2.44694138E+02  4.21945968E+01 -7.07923566E-03  7.72833478E+00
  30   30   5      Br   35  --   2.44694138E+02  4.21945968E+01 -7.07923500E-03  7.72833478E+00
  31   31   5      Br   35  --   2.44694138E+02  4.21945968E+01 -7.07923556E-03  7.72833478E+00
  32   32   5      Br   35  --   2.44694138E+02  4.21945968E+01 -7.07923522E-03  7.72833478E+00
  33   33   6      Ba   56  --   1.83404882E+02  5.27118611E+01 -5.36411163E-01  8.38460754E+00
  34   34   6      Ba   56  --   1.83404882E+02  5.27118611E+01 -5.36411163E-01  8.38460754E+00
  35   35   6      Ba   56  --   1.83404882E+02  5.27118611E+01 -5.36411165E-01  8.38460754E+00
  36   36   6      Ba   56  --   1.83404882E+02  5.27118611E+01 -5.36411163E-01  8.38460754E+00
  37   37   7      Pb   82  --   1.77060757E+02  7.78653127E+01  5.85808568E-02  1.48097380E+01
  38   38   7      Pb   82  --   1.77060757E+02  7.78653127E+01  5.85808564E-02  1.48097380E+01
  39   39   8      Pb   82  --   1.88608338E+02  7.79661419E+01  5.45667128E-01  1.48594978E+01
  40   40   8      Pb   82  --   1.88608338E+02  7.79661419E+01  5.45667129E-01  1.48594978E+01
  41   41   8      Pb   82  --   1.88608338E+02  7.79661419E+01  5.45667128E-01  1.48594978E+01
  42   42   8      Pb   82  --   1.88608338E+02  7.79661419E+01  5.45667129E-01  1.48594978E+01
  43   43   7      Pb   82  --   1.77060757E+02  7.78653127E+01  5.85808563E-02  1.48097380E+01
  44   44   7      Pb   82  --   1.77060757E+02  7.78653127E+01  5.85808566E-02  1.48097380E+01
  45   45   7      Pb   82  --   1.77060757E+02  7.78653127E+01  5.85808564E-02  1.48097380E+01
  46   46   7      Pb   82  --   1.77060757E+02  7.78653127E+01  5.85808561E-02  1.48097380E+01
  47   47   8      Pb   82  --   1.88608338E+02  7.79661419E+01  5.45667128E-01  1.48594978E+01
  48   48   8      Pb   82  --   1.88608338E+02  7.79661419E+01  5.45667130E-01  1.48594978E+01
  49   49   8      Pb   82  --   1.88608338E+02  7.79661419E+01  5.45667129E-01  1.48594978E+01
  50   50   8      Pb   82  --   1.88608338E+02  7.79661419E+01  5.45667129E-01  1.48594978E+01
  51   51   7      Pb   82  --   1.77060757E+02  7.78653127E+01  5.85808562E-02  1.48097380E+01
  52   52   7      Pb   82  --   1.77060757E+02  7.78653127E+01  5.85808563E-02  1.48097380E+01
------------------------------------------------------------------------------------------------
  Sum                            8.08567971E+03  2.06419473E+03 -1.07360766E-10  5.11999996E+02
```

critic2 took 18.9 s, reading the grids included, with 16 threads (AMD EPYC).

The basins hold 511.999 of the cell's 512 valence electrons, and fill 1198.17 of its 1198.17 Å³. An atom's charge is the valence count that the calculation gives it, less the electrons N in its basin. Its radius is that of a sphere of the basin's volume.

| Site | Atoms | Fractional position | Valence | N | Charge (e) | Volume (Å³) | Radius (Å) |
| --- | --- | --- | --- | --- | --- | --- | --- |
| Ba | 4 | 0.813 0.237 0.250 | 10 | 8.385 | +1.615 | 27.18 | 1.87 |
| Ca | 4 | 0.331 0.432 0.250 | 10 | 8.423 | +1.577 | 12.58 | 1.44 |
| Pb1 | 8 | 0.787 0.475 0.115 | 16 | 14.810 | +1.190 | 26.24 | 1.84 |
| Pb2 | 8 | 0.284 0.318 0.049 | 16 | 14.860 | +1.140 | 27.95 | 1.88 |
| Br | 8 | 0.234 0.114 0.121 | 7 | 7.728 | -0.728 | 36.26 | 2.05 |
| O1 | 8 | 0.545 0.348 0.144 | 6 | 7.281 | -1.281 | 15.96 | 1.56 |
| O2 | 4 | 0.796 0.026 0.250 | 6 | 7.292 | -1.292 | 16.35 | 1.57 |
| O3 | 8 | 0.558 0.132 0.848 | 6 | 7.272 | -1.272 | 15.32 | 1.54 |

For an error bar the charges were found again in r²SCAN with lighter settings: 500 eV, a 2×1×1 mesh, a grid of 72×160×180 points and no rVV10.

```
* Integrated atomic properties
# Integrable properties 1 to 4
# Id   cp   ncp   Name  Z   mult     Volume            Pop             Lap          electrons
  1    1    1      O    8   --   1.07642263E+02  9.33584245E+00 -2.11728677E-03  7.28293539E+00
  2    2    2      O    8   --   1.10081324E+02  9.35812626E+00  1.30956512E+00  7.29151154E+00
  3    3    3      O    8   --   1.03385168E+02  9.26779935E+00 -6.70371754E-02  7.27383423E+00
  4    4    3      O    8   --   1.03385168E+02  9.26779935E+00 -6.70371755E-02  7.27383423E+00
  5    5    1      O    8   --   1.07642263E+02  9.33584245E+00 -2.11728687E-03  7.28293539E+00
  6    6    2      O    8   --   1.10081324E+02  9.35812626E+00  1.30956512E+00  7.29151154E+00
  7    7    3      O    8   --   1.03385168E+02  9.26779935E+00 -6.70371757E-02  7.27383423E+00
  8    8    1      O    8   --   1.07642263E+02  9.33584245E+00 -2.11728686E-03  7.28293539E+00
  9    9    1      O    8   --   1.07642263E+02  9.33584245E+00 -2.11728685E-03  7.28293539E+00
  10   10   3      O    8   --   1.03385168E+02  9.26779935E+00 -6.70371756E-02  7.27383423E+00
  11   11   3      O    8   --   1.03385168E+02  9.26779935E+00 -6.70371755E-02  7.27383423E+00
  12   12   2      O    8   --   1.10081324E+02  9.35812626E+00  1.30956512E+00  7.29151154E+00
  13   13   1      O    8   --   1.07642263E+02  9.33584245E+00 -2.11728688E-03  7.28293539E+00
  14   14   1      O    8   --   1.07642263E+02  9.33584245E+00 -2.11728676E-03  7.28293539E+00
  15   15   3      O    8   --   1.03385168E+02  9.26779935E+00 -6.70371754E-02  7.27383423E+00
  16   16   2      O    8   --   1.10081324E+02  9.35812626E+00  1.30956512E+00  7.29151154E+00
  17   17   1      O    8   --   1.07642263E+02  9.33584245E+00 -2.11728691E-03  7.28293539E+00
  18   18   3      O    8   --   1.03385168E+02  9.26779935E+00 -6.70371755E-02  7.27383423E+00
  19   19   3      O    8   --   1.03385168E+02  9.26779935E+00 -6.70371755E-02  7.27383423E+00
  20   20   1      O    8   --   1.07642263E+02  9.33584245E+00 -2.11728683E-03  7.28293539E+00
  21   21   4      Ca   20  --   8.48643315E+01  2.09572430E+01 -1.01236426E-01  8.42285512E+00
  22   22   4      Ca   20  --   8.48643315E+01  2.09572430E+01 -1.01236426E-01  8.42285512E+00
  23   23   4      Ca   20  --   8.48643315E+01  2.09572430E+01 -1.01236426E-01  8.42285512E+00
  24   24   4      Ca   20  --   8.48643315E+01  2.09572430E+01 -1.01236426E-01  8.42285512E+00
  25   25   5      Br   35  --   2.44928101E+02  3.71726480E+01  5.76758792E-01  7.73089798E+00
  26   26   5      Br   35  --   2.44928101E+02  3.71726480E+01  5.76758792E-01  7.73089798E+00
  27   27   5      Br   35  --   2.44928101E+02  3.71726480E+01  5.76758792E-01  7.73089798E+00
  28   28   5      Br   35  --   2.44928101E+02  3.71726480E+01  5.76758792E-01  7.73089798E+00
  29   29   5      Br   35  --   2.44928101E+02  3.71726480E+01  5.76758792E-01  7.73089798E+00
  30   30   5      Br   35  --   2.44928101E+02  3.71726480E+01  5.76758792E-01  7.73089798E+00
  31   31   5      Br   35  --   2.44928101E+02  3.71726480E+01  5.76758792E-01  7.73089798E+00
  32   32   5      Br   35  --   2.44928101E+02  3.71726480E+01  5.76758792E-01  7.73089798E+00
  33   33   6      Ba   56  --   1.84011112E+02  5.35607036E+01 -1.83996926E+00  8.38468573E+00
  34   34   6      Ba   56  --   1.84011112E+02  5.35607036E+01 -1.83996926E+00  8.38468573E+00
  35   35   6      Ba   56  --   1.84011112E+02  5.35607036E+01 -1.83996926E+00  8.38468573E+00
  36   36   6      Ba   56  --   1.84011112E+02  5.35607036E+01 -1.83996926E+00  8.38468573E+00
  37   37   7      Pb   82  --   1.76814636E+02  7.50169994E+01 -1.94798160E-01  1.48065778E+01
  38   38   7      Pb   82  --   1.76814636E+02  7.50169994E+01 -1.94798160E-01  1.48065778E+01
  39   39   8      Pb   82  --   1.88461413E+02  7.58912933E+01  3.01411215E-03  1.48562296E+01
  40   40   8      Pb   82  --   1.88461413E+02  7.58912933E+01  3.01411243E-03  1.48562296E+01
  41   41   8      Pb   82  --   1.88461413E+02  7.58912933E+01  3.01411209E-03  1.48562296E+01
  42   42   8      Pb   82  --   1.88461413E+02  7.58912933E+01  3.01411251E-03  1.48562296E+01
  43   43   7      Pb   82  --   1.76814636E+02  7.50169994E+01 -1.94798160E-01  1.48065778E+01
  44   44   7      Pb   82  --   1.76814636E+02  7.50169994E+01 -1.94798160E-01  1.48065778E+01
  45   45   7      Pb   82  --   1.76814636E+02  7.50169994E+01 -1.94798160E-01  1.48065778E+01
  46   46   7      Pb   82  --   1.76814636E+02  7.50169994E+01 -1.94798160E-01  1.48065778E+01
  47   47   8      Pb   82  --   1.88461413E+02  7.58912933E+01  3.01411212E-03  1.48562296E+01
  48   48   8      Pb   82  --   1.88461413E+02  7.58912933E+01  3.01411284E-03  1.48562296E+01
  49   49   8      Pb   82  --   1.88461413E+02  7.58912933E+01  3.01411215E-03  1.48562296E+01
  50   50   8      Pb   82  --   1.88461413E+02  7.58912933E+01  3.01411234E-03  1.48562296E+01
  51   51   7      Pb   82  --   1.76814636E+02  7.50169994E+01 -1.94798160E-01  1.48065778E+01
  52   52   7      Pb   82  --   1.76814636E+02  7.50169994E+01 -1.94798160E-01  1.48065778E+01
------------------------------------------------------------------------------------------------
  Sum                            8.08567971E+03  1.98898095E+03 -2.14694929E-11  5.12000010E+02
```

critic2 took 5.9 s, reading the grids included, with 16 threads (AMD EPYC).

Then they were found with those settings in the hybrid HSE06.

```
       N       E                     dE             d eps       ncg     rms          rms(c)
DAV:   1    -0.361302342376E+03   -0.36130E+03   -0.40142E+01  1560   0.629E+01    0.604E+00
DAV:   2    -0.361111185418E+03    0.19116E+00   -0.33245E+00  1968   0.103E+01    0.483E+00
DAV:   3    -0.360743885388E+03    0.36730E+00   -0.62549E-01  1864   0.718E+00    0.332E+00
DAV:   4    -0.360614851639E+03    0.12903E+00   -0.25090E-01  1912   0.437E+00    0.226E+00
DAV:   5    -0.360569760256E+03    0.45091E-01   -0.73462E-02  1560   0.241E+00    0.155E+00
DAV:   6    -0.360553912254E+03    0.15848E-01   -0.27121E-02  1408   0.135E+00    0.108E+00
DAV:   7    -0.360548193808E+03    0.57184E-02   -0.97103E-03  1152   0.818E-01    0.770E-01
DAV:   8    -0.360545888100E+03    0.23057E-02   -0.42604E-03  1024   0.518E-01    0.554E-01
DAV:   9    -0.360544862865E+03    0.10252E-02   -0.15318E-03   744   0.354E-01    0.406E-01
DAV:  10    -0.360544374451E+03    0.48841E-03   -0.86000E-04   680   0.233E-01    0.295E-01
DAV:  11    -0.360544221829E+03    0.15262E-03   -0.11779E-03   664   0.166E-01    0.213E-01
DAV:  12    -0.360544178544E+03    0.43286E-04   -0.63028E-04   640   0.169E-01    0.162E-01
DAV:  13    -0.360544154955E+03    0.23589E-04   -0.38671E-04   640   0.144E-01    0.117E-01
DAV:  14    -0.360544169360E+03   -0.14405E-04   -0.39104E-04   640   0.105E-01
   1 F= -.36054417E+03 E0= -.36054417E+03  d E =-.181279E-57
```

```
* Integrated atomic properties
# Integrable properties 1 to 4
# Id   cp   ncp   Name  Z   mult     Volume            Pop             Lap          electrons
  1    1    1      O    8   --   1.08693286E+02  9.36128414E+00 -1.61278381E-02  7.30806753E+00
  2    2    2      O    8   --   1.11130518E+02  9.38377144E+00  1.38106722E+00  7.31673811E+00
  3    3    3      O    8   --   1.04439917E+02  9.29344672E+00 -6.29674276E-02  7.29909064E+00
  4    4    3      O    8   --   1.04439892E+02  9.29344567E+00 -6.29671498E-02  7.29909000E+00
  5    5    1      O    8   --   1.08693298E+02  9.36128490E+00 -1.61308024E-02  7.30806927E+00
  6    6    2      O    8   --   1.11130752E+02  9.38377504E+00  1.38105722E+00  7.31674549E+00
  7    7    3      O    8   --   1.04439929E+02  9.29344719E+00 -6.29665961E-02  7.29909114E+00
  8    8    1      O    8   --   1.08693303E+02  9.36128438E+00 -1.61298310E-02  7.30806749E+00
  9    9    1      O    8   --   1.08693307E+02  9.36128480E+00 -1.61319870E-02  7.30806927E+00
  10   10   3      O    8   --   1.04439910E+02  9.29344567E+00 -6.29649859E-02  7.29909002E+00
  11   11   3      O    8   --   1.04439925E+02  9.29344743E+00 -6.29686589E-02  7.29909102E+00
  12   12   2      O    8   --   1.11130771E+02  9.38377673E+00  1.38106010E+00  7.31674646E+00
  13   13   1      O    8   --   1.08693282E+02  9.36128410E+00 -1.61291608E-02  7.30806796E+00
  14   14   1      O    8   --   1.08693299E+02  9.36128456E+00 -1.61299750E-02  7.30806811E+00
  15   15   3      O    8   --   1.04439893E+02  9.29344531E+00 -6.29637393E-02  7.29908980E+00
  16   16   2      O    8   --   1.11130490E+02  9.38376920E+00  1.38106849E+00  7.31673649E+00
  17   17   1      O    8   --   1.08693297E+02  9.36128406E+00 -1.61281462E-02  7.30806808E+00
  18   18   3      O    8   --   1.04439937E+02  9.29344744E+00 -6.29695571E-02  7.29909113E+00
  19   19   3      O    8   --   1.04439881E+02  9.29344504E+00 -6.29639313E-02  7.29909021E+00
  20   20   1      O    8   --   1.08693305E+02  9.36128477E+00 -1.61300887E-02  7.30806858E+00
  21   21   4      Ca   20  --   8.45338231E+01  2.09407715E+01 -1.17664630E-01  8.40654935E+00
  22   22   4      Ca   20  --   8.45338519E+01  2.09407726E+01 -1.17658804E-01  8.40655114E+00
  23   23   4      Ca   20  --   8.45338364E+01  2.09407723E+01 -1.17660223E-01  8.40655063E+00
  24   24   4      Ca   20  --   8.45338618E+01  2.09407716E+01 -1.17662431E-01  8.40655047E+00
  25   25   5      Br   35  --   2.46339858E+02  3.71859698E+01  6.16980597E-01  7.74421337E+00
  26   26   5      Br   35  --   2.46339878E+02  3.71859704E+01  6.16952361E-01  7.74421224E+00
  27   27   5      Br   35  --   2.46339931E+02  3.71859702E+01  6.16958690E-01  7.74421325E+00
  28   28   5      Br   35  --   2.46339839E+02  3.71859697E+01  6.16986697E-01  7.74421320E+00
  29   29   5      Br   35  --   2.46339910E+02  3.71859704E+01  6.16962697E-01  7.74421310E+00
  30   30   5      Br   35  --   2.46339834E+02  3.71859698E+01  6.16976324E-01  7.74421262E+00
  31   31   5      Br   35  --   2.46339868E+02  3.71859693E+01  6.16983614E-01  7.74421374E+00
  32   32   5      Br   35  --   2.46339932E+02  3.71859703E+01  6.16954473E-01  7.74421336E+00
  33   33   6      Ba   56  --   1.83228330E+02  5.35479042E+01 -1.61191630E+00  8.37225194E+00
  34   34   6      Ba   56  --   1.83228581E+02  5.35479005E+01 -1.61198916E+00  8.37225236E+00
  35   35   6      Ba   56  --   1.83228500E+02  5.35478997E+01 -1.61197571E+00  8.37225197E+00
  36   36   6      Ba   56  --   1.83228434E+02  5.35479048E+01 -1.61193557E+00  8.37225237E+00
  37   37   7      Pb   82  --   1.75091611E+02  7.49870843E+01 -2.25102072E-01  1.47766733E+01
  38   38   7      Pb   82  --   1.75091993E+02  7.49870884E+01 -2.25104102E-01  1.47766812E+01
  39   39   8      Pb   82  --   1.86698674E+02  7.58590690E+01 -1.38480174E-01  1.48241825E+01
  40   40   8      Pb   82  --   1.86698528E+02  7.58590650E+01 -1.38511653E-01  1.48241771E+01
  41   41   8      Pb   82  --   1.86698535E+02  7.58590637E+01 -1.38504989E-01  1.48241771E+01
  42   42   8      Pb   82  --   1.86698669E+02  7.58590705E+01 -1.38479959E-01  1.48241830E+01
  43   43   7      Pb   82  --   1.75091999E+02  7.49870850E+01 -2.25107799E-01  1.47766811E+01
  44   44   7      Pb   82  --   1.75091593E+02  7.49870840E+01 -2.25099504E-01  1.47766731E+01
  45   45   7      Pb   82  --   1.75091978E+02  7.49870897E+01 -2.25108662E-01  1.47766805E+01
  46   46   7      Pb   82  --   1.75091667E+02  7.49870829E+01 -2.25099355E-01  1.47766746E+01
  47   47   8      Pb   82  --   1.86698633E+02  7.58590667E+01 -1.38506052E-01  1.48241802E+01
  48   48   8      Pb   82  --   1.86698579E+02  7.58590697E+01 -1.38480597E-01  1.48241800E+01
  49   49   8      Pb   82  --   1.86698577E+02  7.58590673E+01 -1.38478968E-01  1.48241795E+01
  50   50   8      Pb   82  --   1.86698624E+02  7.58590664E+01 -1.38506226E-01  1.48241803E+01
  51   51   7      Pb   82  --   1.75091627E+02  7.49870816E+01 -2.25099091E-01  1.47766737E+01
  52   52   7      Pb   82  --   1.75091961E+02  7.49870895E+01 -2.25106568E-01  1.47766804E+01
------------------------------------------------------------------------------------------------
  Sum                            8.08567971E+03  1.98898462E+03 -4.18427515E-11  5.12000010E+02
```

The error bar is the root of the sum of the squares of the two changes in each element's mean. It covers the settings and the choice between these two functionals, and not the choice of how to divide space.

| Element | First run (e) | Lighter settings (e) | HSE06 (e) | ± |
| --- | --- | --- | --- | --- |
| Ba | +1.615 | +1.615 | +1.628 | 0.012 |
| Ca | +1.577 | +1.577 | +1.593 | 0.016 |
| Pb | +1.165 | +1.169 | +1.200 | 0.031 |
| Br | -0.728 | -0.731 | -0.744 | 0.014 |
| O | -1.279 | -1.281 | -1.306 | 0.025 |

Hirshfeld's rule divides space otherwise. It shares the density at each point among the atoms in proportion to their free, neutral densities, and usually gives smaller charges. Here it was applied to the smooth valence density of the first run.

```
* Integrated atomic properties
# Integrable properties 1 to 4
# Id   cp   ncp   Name  Z   mult     Volume            Pop             Lap          electrons
  1    1    1      O    8   --   6.16507916E+01  8.43122390E+00 -2.38600974E+00  6.40410734E+00
  2    2    2      O    8   --   6.31071108E+01  8.44305989E+00 -2.38502161E+00  6.40871105E+00
  3    3    3      O    8   --   6.03975289E+01  8.37886386E+00 -2.38297934E+00  6.39865607E+00
  4    4    3      O    8   --   6.03975289E+01  8.37886386E+00 -2.38297934E+00  6.39865607E+00
  5    5    1      O    8   --   6.16507916E+01  8.43122390E+00 -2.38600974E+00  6.40410734E+00
  6    6    2      O    8   --   6.31071108E+01  8.44305989E+00 -2.38502161E+00  6.40871105E+00
  7    7    3      O    8   --   6.03975289E+01  8.37886386E+00 -2.38297934E+00  6.39865607E+00
  8    8    1      O    8   --   6.16507916E+01  8.43122390E+00 -2.38600974E+00  6.40410734E+00
  9    9    1      O    8   --   6.16507916E+01  8.43122390E+00 -2.38600974E+00  6.40410734E+00
  10   10   3      O    8   --   6.03975289E+01  8.37886386E+00 -2.38297934E+00  6.39865607E+00
  11   11   3      O    8   --   6.03975289E+01  8.37886386E+00 -2.38297934E+00  6.39865607E+00
  12   12   2      O    8   --   6.31071108E+01  8.44305989E+00 -2.38502161E+00  6.40871105E+00
  13   13   1      O    8   --   6.16507916E+01  8.43122390E+00 -2.38600974E+00  6.40410734E+00
  14   14   1      O    8   --   6.16507916E+01  8.43122390E+00 -2.38600974E+00  6.40410734E+00
  15   15   3      O    8   --   6.03975289E+01  8.37886386E+00 -2.38297934E+00  6.39865607E+00
  16   16   2      O    8   --   6.31071108E+01  8.44305989E+00 -2.38502161E+00  6.40871105E+00
  17   17   1      O    8   --   6.16507916E+01  8.43122390E+00 -2.38600974E+00  6.40410734E+00
  18   18   3      O    8   --   6.03975289E+01  8.37886386E+00 -2.38297934E+00  6.39865607E+00
  19   19   3      O    8   --   6.03975289E+01  8.37886386E+00 -2.38297934E+00  6.39865607E+00
  20   20   1      O    8   --   6.16507916E+01  8.43122390E+00 -2.38600974E+00  6.40410734E+00
  21   21   4      Ca   20  --   1.71972490E+02  2.22135965E+01  3.62330849E+00  9.75326482E+00
  22   22   4      Ca   20  --   1.71972490E+02  2.22135965E+01  3.62330849E+00  9.75326482E+00
  23   23   4      Ca   20  --   1.71972490E+02  2.22135965E+01  3.62330849E+00  9.75326482E+00
  24   24   4      Ca   20  --   1.71972490E+02  2.22135965E+01  3.62330849E+00  9.75326482E+00
  25   25   5      Br   35  --   1.79205827E+02  4.15447225E+01 -1.37204057E+00  7.09131149E+00
  26   26   5      Br   35  --   1.79205827E+02  4.15447225E+01 -1.37204057E+00  7.09131149E+00
  27   27   5      Br   35  --   1.79205827E+02  4.15447225E+01 -1.37204057E+00  7.09131149E+00
  28   28   5      Br   35  --   1.79205827E+02  4.15447225E+01 -1.37204057E+00  7.09131149E+00
  29   29   5      Br   35  --   1.79205827E+02  4.15447225E+01 -1.37204057E+00  7.09131149E+00
  30   30   5      Br   35  --   1.79205827E+02  4.15447225E+01 -1.37204057E+00  7.09131149E+00
  31   31   5      Br   35  --   1.79205827E+02  4.15447225E+01 -1.37204057E+00  7.09131149E+00
  32   32   5      Br   35  --   1.79205827E+02  4.15447225E+01 -1.37204057E+00  7.09131149E+00
  33   33   6      Ba   56  --   2.93090385E+02  5.40082153E+01  3.89380123E+00  9.66638401E+00
  34   34   6      Ba   56  --   2.93090385E+02  5.40082153E+01  3.89380123E+00  9.66638401E+00
  35   35   6      Ba   56  --   2.93090385E+02  5.40082153E+01  3.89380123E+00  9.66638401E+00
  36   36   6      Ba   56  --   2.93090385E+02  5.40082153E+01  3.89380123E+00  9.66638401E+00
  37   37   7      Pb   82  --   2.17244906E+02  7.86546861E+01  1.94774374E+00  1.56094875E+01
  38   38   7      Pb   82  --   2.17244906E+02  7.86546861E+01  1.94774374E+00  1.56094875E+01
  39   39   8      Pb   82  --   2.28125918E+02  7.86824089E+01  1.62724185E+00  1.55822571E+01
  40   40   8      Pb   82  --   2.28125918E+02  7.86824089E+01  1.62724185E+00  1.55822571E+01
  41   41   8      Pb   82  --   2.28125918E+02  7.86824089E+01  1.62724185E+00  1.55822571E+01
  42   42   8      Pb   82  --   2.28125918E+02  7.86824089E+01  1.62724185E+00  1.55822571E+01
  43   43   7      Pb   82  --   2.17244906E+02  7.86546861E+01  1.94774374E+00  1.56094875E+01
  44   44   7      Pb   82  --   2.17244906E+02  7.86546861E+01  1.94774374E+00  1.56094875E+01
  45   45   7      Pb   82  --   2.17244906E+02  7.86546861E+01  1.94774374E+00  1.56094875E+01
  46   46   7      Pb   82  --   2.17244906E+02  7.86546861E+01  1.94774374E+00  1.56094875E+01
  47   47   8      Pb   82  --   2.28125918E+02  7.86824089E+01  1.62724185E+00  1.55822571E+01
  48   48   8      Pb   82  --   2.28125918E+02  7.86824089E+01  1.62724185E+00  1.55822571E+01
  49   49   8      Pb   82  --   2.28125918E+02  7.86824089E+01  1.62724185E+00  1.55822571E+01
  50   50   8      Pb   82  --   2.28125918E+02  7.86824089E+01  1.62724185E+00  1.55822571E+01
  51   51   7      Pb   82  --   2.17244906E+02  7.86546861E+01  1.94774374E+00  1.56094875E+01
  52   52   7      Pb   82  --   2.17244906E+02  7.86546861E+01  1.94774374E+00  1.56094875E+01
------------------------------------------------------------------------------------------------
  Sum                            8.08567971E+03  2.06419473E+03 -3.37934347E-10  5.11999996E+02
```

critic2 took 35.4 s, reading the grids included, with 16 threads (AMD EPYC).

| Element | Valence | Mean N | Hirshfeld charge (e) | Bader charge (e) |
| --- | --- | --- | --- | --- |
| Ba | 10 | 9.666 | +0.334 | +1.615 |
| Ca | 10 | 9.753 | +0.247 | +1.577 |
| Pb | 16 | 15.596 | +0.404 | +1.165 |
| Br | 7 | 7.091 | -0.091 | -0.728 |
| O | 6 | 6.403 | -0.403 | -1.279 |

The nominal charges are oxidation states that were assumed with the composition, and not calculated, so they need not be this structure's. Against them the mean Bader charges are Ba +1.62 for +2 (81%), Ca +1.58 for +2 (79%), Pb +1.17 for +2 (58%), Br -0.73 for -1 (73%) and O -1.28 for -2 (64%).

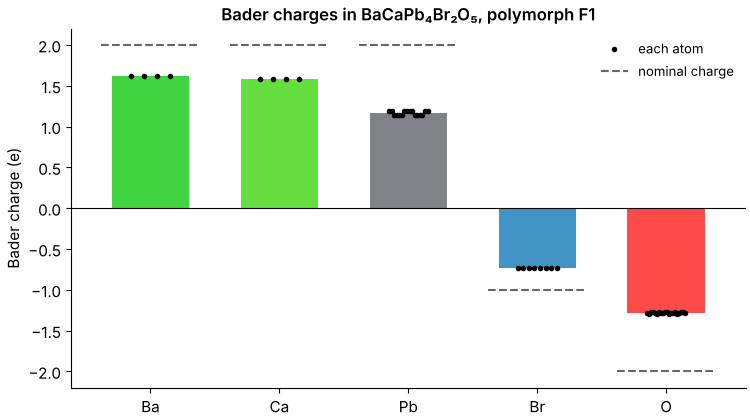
The Bader charge of each atom (dots) and each element's mean (bars), with the assumed nominal charges (dashed).

Neighbours are pairs with no third atom in the sphere that they span, and within 1.2 times either atom's nearest distance, with each distance scaled by the two covalent radii. A contact with under a fifth of the density of the densest one between the same elements is left out, as is one whose line dips twice. Along each pair's straight line the density of all electrons was interpolated, and its least value found. That lies close to the bond critical point of an unbent bond. It is low where closed shells touch, and higher where electrons are shared. Its place divides the distance into two radii.

| Pair | Distance (Å) | In the cell | Least density (e/Å³) | First radius (Å) | Second radius (Å) |
| --- | --- | --- | --- | --- | --- |
| Pb2–O1 | 2.160 | 8 | 0.634 | 1.14 | 1.02 |
| Pb2–O3 | 2.171 | 8 | 0.619 | 1.15 | 1.02 |
| Pb1–O2 | 2.216 | 8 | 0.556 | 1.17 | 1.04 |
| Pb1–O3 | 2.221 | 8 | 0.550 | 1.18 | 1.04 |
| Pb1–O1 | 2.259 | 8 | 0.505 | 1.20 | 1.06 |
| Ca–O1 | 2.332 | 8 | 0.288 | 1.17 | 1.17 |
| Ca–O3 | 2.362 | 8 | 0.265 | 1.18 | 1.18 |
| Ca–O2 | 2.547 | 4 | 0.178 | 1.25 | 1.30 |
| Pb2–Br | 2.931 | 8 | 0.237 | 1.41 | 1.52 |
| Ba–O1 | 2.707 | 8 | 0.211 | 1.46 | 1.25 |
| Ba–O3 | 2.711 | 8 | 0.212 | 1.46 | 1.25 |
| Ba–O2 | 2.792 | 4 | 0.184 | 1.51 | 1.28 |
| Ca–Br | 3.118 | 8 | 0.094 | 1.37 | 1.75 |
| Ba–Br | 3.568 | 8 | 0.073 | 1.75 | 1.82 |

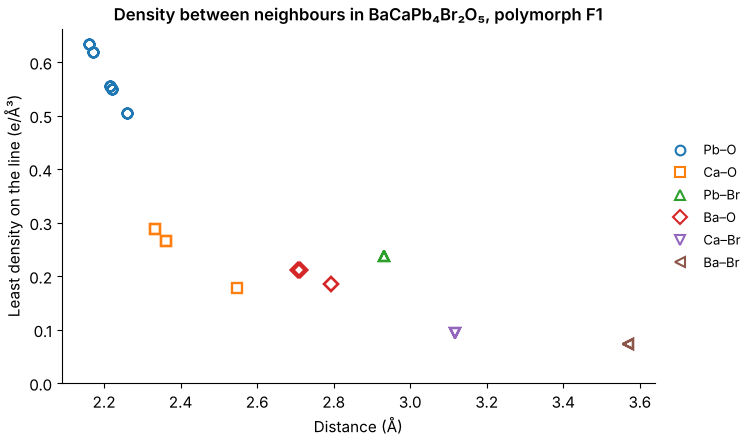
The least electron density on the straight line between each pair of neighbours, against their distance.

This is the density in e/Å³ along the densest contact of each pair of elements, against the share of the way from the first atom to the second.

| Share | Pb–O, 2.16 Å | Ca–O, 2.33 Å | Pb–Br, 2.93 Å | Ba–O, 2.71 Å | Ca–Br, 3.12 Å | Ba–Br, 3.57 Å |
| --- | --- | --- | --- | --- | --- | --- |
| 0.15 | 54.1 | 7.37 | 20 | 25.5 | 5.17 | 7.53 |
| 0.20 | 21.2 | 5.11 | 8.11 | 7.08 | 2.85 | 2.38 |
| 0.25 | 10.9 | 3.36 | 3.14 | 2.78 | 1.26 | 1.25 |
| 0.30 | 5.41 | 1.9 | 1.3 | 1.6 | 0.512 | 0.641 |
| 0.35 | 2.68 | 1 | 0.617 | 0.983 | 0.215 | 0.308 |
| 0.40 | 1.42 | 0.542 | 0.35 | 0.584 | 0.114 | 0.149 |
| 0.45 | 0.872 | 0.339 | 0.251 | 0.351 | 0.0945 | 0.0857 |
| 0.50 | 0.664 | 0.288 | 0.241 | 0.238 | 0.118 | 0.0742 |
| 0.55 | 0.645 | 0.339 | 0.293 | 0.213 | 0.178 | 0.0976 |
| 0.60 | 0.77 | 0.482 | 0.408 | 0.267 | 0.286 | 0.16 |
| 0.65 | 1.07 | 0.76 | 0.611 | 0.414 | 0.469 | 0.281 |
| 0.70 | 1.62 | 1.27 | 0.927 | 0.722 | 0.767 | 0.503 |
| 0.75 | 2.52 | 2.15 | 1.41 | 1.34 | 1.22 | 0.883 |
| 0.80 | 3.91 | 3.59 | 2.62 | 2.52 | 2.14 | 1.51 |
| 0.85 | 5.74 | 5.68 | 9.72 | 4.53 | 7.13 | 3.78 |

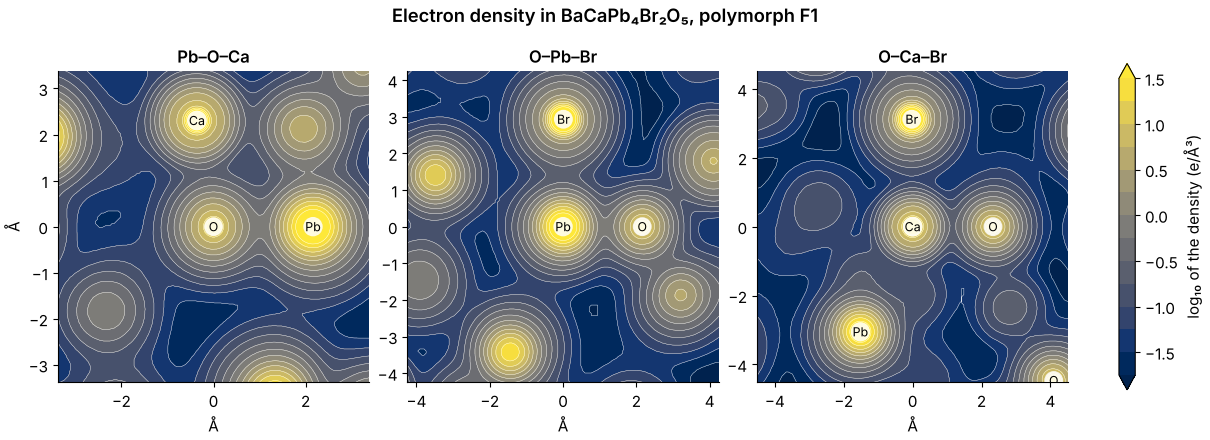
The density of all electrons in planes through Pb–O–Ca, O–Pb–Br and O–Ca–Br, with contours a quarter of a decade apart. Atoms within 0.35 Å of a plane are labelled.

The electron localisation function, ELF, is near 1 where electrons pair, 0.5 in a uniform gas, and near 0 between closed shells. It was found from the smooth valence orbitals on a grid of 36×80×96 points, so it is only qualitative near a nucleus, and means nothing inside the cores. These are its values along the same lines.

| Share | Pb–O | Ca–O | Pb–Br | Ba–O | Ca–Br | Ba–Br |
| --- | --- | --- | --- | --- | --- | --- |
| 0.25 | 0.17 | 0.86 | 0.21 | 0.88 | 0.83 | 0.91 |
| 0.30 | 0.15 | 0.83 | 0.34 | 0.90 | 0.64 | 0.86 |
| 0.35 | 0.23 | 0.68 | 0.35 | 0.86 | 0.22 | 0.70 |
| 0.40 | 0.31 | 0.34 | 0.23 | 0.73 | 0.04 | 0.29 |
| 0.45 | 0.31 | 0.11 | 0.17 | 0.40 | 0.04 | 0.06 |
| 0.50 | 0.27 | 0.09 | 0.25 | 0.14 | 0.21 | 0.05 |
| 0.55 | 0.31 | 0.24 | 0.48 | 0.10 | 0.58 | 0.22 |
| 0.60 | 0.49 | 0.56 | 0.71 | 0.25 | 0.78 | 0.60 |
| 0.65 | 0.70 | 0.78 | 0.82 | 0.57 | 0.84 | 0.80 |
| 0.70 | 0.80 | 0.85 | 0.86 | 0.78 | 0.87 | 0.86 |
| 0.75 | 0.81 | 0.86 | 0.86 | 0.85 | 0.87 | 0.89 |

| Pair | Mean ELF where the density is least |
| --- | --- |
| Pb–O | 0.25 |
| Ca–O | 0.08 |
| Pb–Br | 0.20 |
| Ba–O | 0.09 |
| Ca–Br | 0.04 |
| Ba–Br | 0.04 |

Its maxima above 0.6 that lie over 0.45 Å from every nucleus mark bonding pairs, lone pairs, or the closed outer shell of an anion or a cation. One this close to a heavy atom can lie inside its core. In a void with almost no density the function is unreliable. Those over 0.5 Å beyond the nearest atom's covalent radius aren't listed. This is the highest beside each site.

| Nearest site | ELF | Fractional position | Distance (Å) | Next nearest | Its distance (Å) |
| --- | --- | --- | --- | --- | --- |
| Ba | 0.93 | 0.306 0.200 0.750 | 0.84 | O3 | 2.29 |
| Br | 0.89 | 0.222 0.088 0.427 | 0.82 | Pb1 | 2.98 |
| Ca | 0.88 | 0.194 0.888 0.250 | 0.62 | O3 | 2.11 |
| O2 | 0.86 | 0.194 0.925 0.750 | 0.65 | Ba | 2.14 |
| O1 | 0.86 | 0.500 0.638 0.823 | 0.60 | Ca | 1.76 |
| O3 | 0.86 | 0.889 0.612 0.677 | 0.55 | Ca | 1.82 |
| Pb2 | 0.65 | 0.722 0.700 0.052 | 1.55 | O1 | 2.78 |
| Pb1 | 0.60 | 0.333 0.975 0.969 | 1.45 | Pb2 | 2.51 |

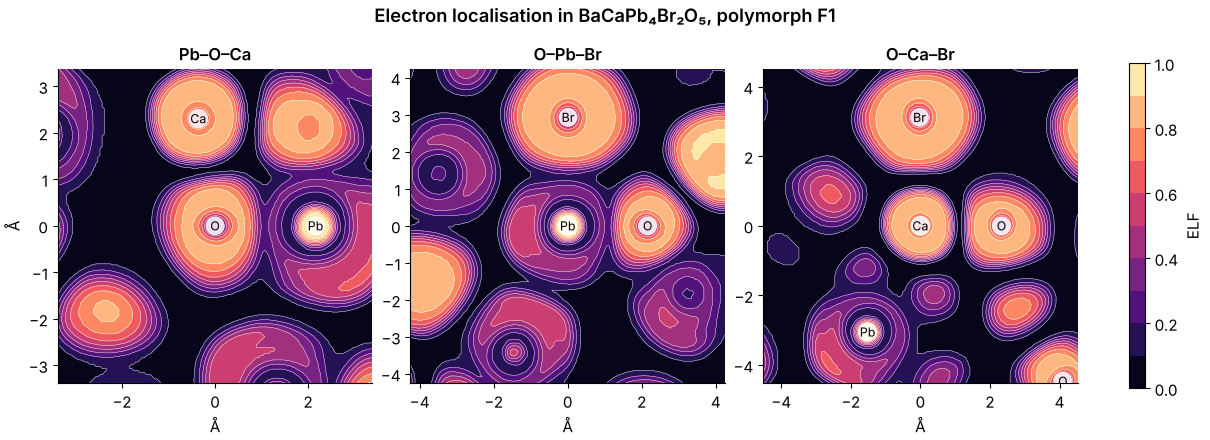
The electron localisation function of the valence electrons in planes through Pb–O–Ca, O–Pb–Br and O–Ca–Br. Atoms within 0.35 Å of a plane are labelled, and values inside their cores mean nothing. Any specks or ragged edges where the density is low are numerical noise.

VASP averages an electron's electrostatic energy in the smooth density over a small sphere round each nucleus. Between atoms of one element, a lower energy tends to bind the core electrons more tightly. It isn't a core level, which also feels exchange and correlation, and the true shape of the atom's own shells inside its sphere. So calculated core levels can split by more or less. These are VASP's values in eV, with the atoms in order of atomic number.

```
 average (electrostatic) potential at core
       1-120.4244       2-120.0793       3-120.4227       4-120.4227       5-120.4244
       6-120.0793       7-120.4227       8-120.4244       9-120.4244      10-120.4227
      11-120.4227      12-120.0793      13-120.4244      14-120.4244      15-120.4227
      16-120.0793      17-120.4244      18-120.4227      19-120.4227      20-120.4244
      21 -99.5378      22 -99.5378      23 -99.5378      24 -99.5378      25 -67.4936
      26 -67.4936      27 -67.4936      28 -67.4936      29 -67.4936      30 -67.4936
      31 -67.4936      32 -67.4936      33 -88.8598      34 -88.8598      35 -88.8598
      36 -88.8598      37 -57.6835      38 -57.6835      39 -58.2461      40 -58.2461
      41 -58.2461      42 -58.2461      43 -57.6835      44 -57.6835      45 -57.6835
      46 -57.6835      47 -58.2461      48 -58.2461      49 -58.2461      50 -58.2461
      51 -57.6835      52 -57.6835
```

| Site | Energy at the core (eV) | Below the element's mean (eV) | Madelung potential of the Bader charges (V) | Of the nominal charges (V) |
| --- | --- | --- | --- | --- |
| Ba | -88.860 | 0.00 | -14.54 | -20.33 |
| Ca | -99.538 | 0.00 | -17.48 | -25.03 |
| Pb1 | -57.684 | -0.28 | -11.97 | -19.49 |
| Pb2 | -58.246 | +0.28 | -9.91 | -16.23 |
| Br | -67.494 | 0.00 | +5.57 | +7.94 |
| O1 | -120.424 | +0.07 | +11.82 | +17.81 |
| O2 | -120.079 | -0.28 | +11.14 | +16.29 |
| O3 | -120.423 | +0.07 | +11.52 | +17.45 |

The Madelung potentials are Ewald sums over point charges at the other nuclei. A higher one binds electrons more tightly, but it leaves out the atom's own charge and the shapes of its neighbours, so it need not follow small shifts. Their energy, E = ½ Σ qV, is -7.09 eV per atom with the Bader charges and -16.27 with the nominal ones.
